# The orderings of Cs16ScGaFeCoH28 on framework F2

The nominal charges in Cs16ScGaFeCoH28 are Cs +1, Sc +3, Ga +3, Fe +3, Co +3 and H -1. This lists ways in which its elements can be arranged on one framework, each relaxed, atoms and cell together. These energies come from a learned interatomic potential, not from DFT, and are for static structures at zero pressure.

Framework F2 was taken from state S3. In its cell of 48 atoms, Sc, Fe, Co and Ga share sites, which gives 24 arrangements. With the shared sites taken as alike it has space group P1, and 1 symmetry operations map the cell on itself. Symmetry leaves 24 distinct ones, and all were relaxed. In 5 the atoms left the framework as they relaxed.

The mean cell, in Å and degrees: a 10.115, b 11.630, c 11.868, α 60.8, β 78.7, γ 70.2
Its other atoms, in fractional coordinates:
Cs 0.236 0.504 0.325
Cs 0.339 0.310 0.112
Cs 0.173 0.732 0.887
Cs 0.328 0.077 0.644
Cs 0.612 0.641 0.854
Cs 0.835 0.427 0.661
Cs 0.922 0.835 0.340
Cs 0.731 0.235 0.149
Cs 0.192 0.013 0.338
Cs 0.355 0.849 0.094
Cs 0.236 0.552 0.665
Cs 0.580 0.150 0.883
Cs 0.810 0.946 0.650
Cs 0.540 0.742 0.452
Cs 0.898 0.342 0.345
Cs 0.791 0.750 0.088
H 0.055 0.857 0.072
H 0.044 0.500 0.081
H 0.508 0.987 0.190
H 0.572 0.499 0.419
H 0.289 0.831 0.622
H 0.145 0.029 0.886
H 0.398 0.568 0.078
H 0.560 0.275 0.416
H 0.567 0.906 0.861
H 0.890 0.199 0.898
H 0.928 0.398 0.907
H 0.828 0.013 0.068
H 0.891 0.071 0.384
H 0.756 0.738 0.591
H 0.036 0.288 0.097
H 0.037 0.092 0.061
H 0.411 0.324 0.604
H 0.249 0.722 0.383
H 0.112 0.291 0.795
H 0.145 0.425 0.914
H 0.245 0.168 0.990
H 0.509 0.451 0.800
H 0.699 0.252 0.599
H 0.934 0.627 0.876
H 0.913 0.995 0.866
H 0.822 0.484 0.064
H 0.887 0.583 0.373
H 0.210 0.235 0.387
The shared sites:
1 0.081 0.245 0.943
2 0.978 0.029 0.967
3 0.978 0.464 0.987
4 0.555 0.345 0.510

Each line gives the elements on the shared sites in that order, the space group before relaxing if it isn't P1, the number of arrangements that symmetry makes the same as this one, the relaxed volume in Å³/atom, and the energy in meV per atom above the lowest state of Cs16ScGaFeCoH28 that the search found. 

Ga Co Fe Sc, ×1, 22.36, +29.8, left the framework
Fe Sc Co Ga, ×1, 23.47, +37.0
Co Sc Fe Ga, ×1, 23.94, +40.4
Ga Fe Co Sc, ×1, 22.38, +28.7, left the framework
Fe Co Sc Ga, ×1, 24.15, +44.3
Co Fe Sc Ga, ×1, 23.87, +45.5
Sc Ga Co Fe, ×1, 23.36, +59.7
Sc Co Ga Fe, ×1, 23.47, +59.8
Fe Ga Sc Co, ×1, 24.38, +51.0
Ga Sc Co Fe, ×1, 24.37, +74.2
Ga Co Sc Fe, ×1, 24.43, +75.4
Fe Sc Ga Co, ×1, 23.79, +48.3
Fe Ga Co Sc, ×1, 23.18, +40.8, left the framework
Co Fe Ga Sc, ×1, 22.88, +44.9
Sc Co Fe Ga, ×1, 23.31, +1.1
Fe Co Ga Sc, ×1, 24.17, +49.9, left the framework
Sc Fe Co Ga, ×1, 23.24, +0.8
Co Ga Fe Sc, ×1, 22.85, +68.5
Sc Fe Ga Co, ×1, 24.00, +73.5
Co Ga Sc Fe, ×1, 24.57, +63.3, left the framework
Ga Sc Fe Co, ×1, 24.85, +90.3
Ga Fe Sc Co, ×1, 24.54, +95.8
Sc Ga Fe Co, ×1, 24.19, +73.9
Co Sc Ga Fe, ×1, 24.14, +67.2

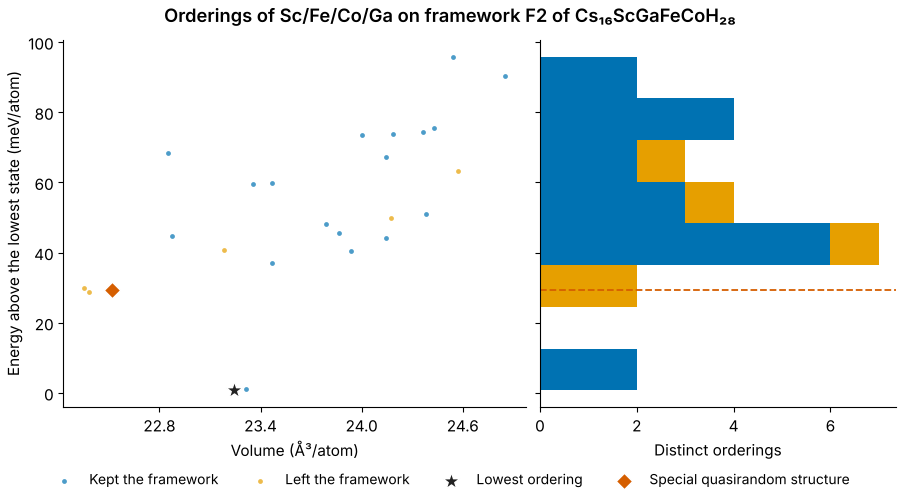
The 24 distinct orderings of Sc/Fe/Co/Ga in the 48-atom cell of framework F2 lie from +0.8 to +95.8 meV/atom once relaxed. The special quasirandom structure lies at +29.4. The mean over all arrangements is +52.7. In 5 the atoms left the framework.
